# Local structure and the atoms' vibrations: Cs2SrRhCl7, polymorph F1

The nominal charges in Cs2SrRhCl7 are Cs +1, Sr +2, Rh +3 and Cl -1.

The phonons here are calculated in the learned interatomic potential that was used for the structure search.

Total scattering and X-ray absorption fine structure see distances between atoms, blurred by vibration. Neighbours tend to move together, so the blur is less than their separate motions would give. For two atoms joined by the unit vector d, the mean square relative displacement is σ² = d·U₁·d + d·U₂·d − 2⟨(d·u₁)(d·u₂)⟩, where U is an atom's own mean square displacement and the last term is summed over all the phonons with their phases.

Polymorph F1's values are those of ordering F1-1 (Pmc2_1, 44 atoms) alone. It stands for 100% of the weight at 300 K, which is its own and that of any other orderings that weren't calculated and are assigned to it. It is periodic, so disorder among the sites isn't included.

## Polymorph F1

The phonons are the learned potential's, from a supercell of 176 atoms and a mesh of 10×6×6 wave vectors. Distances are those of its static structure, with no thermal expansion.

### Near contacts

Each row is a set of contacts that symmetry makes equal, in the first shell of its two elements. Two elements are listed if their shortest distance is within 1.25 times the larger of their nearest-neighbour distances. A shell ends at the widest gap in their distances that begins within 1.35 times the shortest. σ² is in Å². The last column is the share of the two atoms' separate motion at 300 K that their moving together removes.

| Pair | Length (Å) | In the primitive cell | σ² at 20 K | σ² at 100 K | σ² at 200 K | σ² at 300 K | σ² at 450 K | σ² at 600 K | Correlation |
| --- | --- | --- | --- | --- | --- | --- | --- | --- | --- |
| Sr–Cl | 2.827 | 4 | 0.0032 | 0.0038 | 0.0056 | 0.0078 | 0.0112 | 0.0148 | 73% |
| Sr–Cl | 2.840 | 4 | 0.0034 | 0.0042 | 0.0063 | 0.0089 | 0.0129 | 0.0170 | 74% |
| Sr–Cl | 2.867 | 4 | 0.0033 | 0.0040 | 0.0059 | 0.0082 | 0.0119 | 0.0157 | 72% |
| Sr–Cl | 2.876 | 2 | 0.0033 | 0.0041 | 0.0061 | 0.0085 | 0.0123 | 0.0162 | 71% |
| Sr–Cl | 2.919 | 4 | 0.0037 | 0.0046 | 0.0071 | 0.0100 | 0.0146 | 0.0192 | 70% |
| Sr–Cl | 3.015 | 4 | 0.0044 | 0.0061 | 0.0101 | 0.0145 | 0.0213 | 0.0281 | 64% |
| Sr–Cl | 3.058 | 4 | 0.0049 | 0.0074 | 0.0127 | 0.0184 | 0.0272 | 0.0360 | 49% |
| Sr–Cl | 3.112 | 2 | 0.0062 | 0.0109 | 0.0196 | 0.0288 | 0.0428 | 0.0568 | 47% |
| Sr–Cl | 3.307 | 2 | 0.0073 | 0.0149 | 0.0276 | 0.0408 | 0.0607 | 0.0807 | 15% |
| Rh–Cl | 2.328 | 2 | 0.0020 | 0.0020 | 0.0024 | 0.0031 | 0.0043 | 0.0055 | 89% |
| Rh–Cl | 2.329 | 4 | 0.0020 | 0.0020 | 0.0024 | 0.0031 | 0.0042 | 0.0055 | 89% |
| Rh–Cl | 2.334 | 2 | 0.0020 | 0.0021 | 0.0025 | 0.0032 | 0.0044 | 0.0057 | 90% |
| Rh–Cl | 2.342 | 4 | 0.0020 | 0.0021 | 0.0026 | 0.0033 | 0.0045 | 0.0058 | 88% |
| Rh–Cl | 2.344 | 4 | 0.0021 | 0.0022 | 0.0027 | 0.0034 | 0.0047 | 0.0061 | 89% |
| Rh–Cl | 2.356 | 2 | 0.0021 | 0.0022 | 0.0027 | 0.0035 | 0.0048 | 0.0062 | 88% |
| Rh–Cl | 2.363 | 2 | 0.0022 | 0.0022 | 0.0028 | 0.0036 | 0.0050 | 0.0065 | 89% |
| Rh–Cl | 2.373 | 4 | 0.0023 | 0.0024 | 0.0030 | 0.0039 | 0.0055 | 0.0071 | 88% |
| Cs–Cl | 3.407 | 2 | 0.0044 | 0.0075 | 0.0131 | 0.0190 | 0.0281 | 0.0373 | 50% |
| Cs–Cl | 3.427 | 4 | 0.0044 | 0.0075 | 0.0131 | 0.0191 | 0.0283 | 0.0375 | 50% |
| Cs–Cl | 3.471 | 2 | 0.0055 | 0.0095 | 0.0171 | 0.0250 | 0.0371 | 0.0493 | 52% |
| Cs–Cl | 3.476 | 4 | 0.0051 | 0.0086 | 0.0152 | 0.0222 | 0.0329 | 0.0437 | 48% |
| Cs–Cl | 3.499 | 4 | 0.0053 | 0.0094 | 0.0168 | 0.0246 | 0.0365 | 0.0484 | 45% |
| Cs–Cl | 3.528 | 4 | 0.0070 | 0.0137 | 0.0253 | 0.0374 | 0.0556 | 0.0740 | 41% |
| Cs–Cl | 3.537 | 4 | 0.0064 | 0.0126 | 0.0232 | 0.0343 | 0.0510 | 0.0678 | 52% |
| Cs–Cl | 3.541 | 2 | 0.0050 | 0.0107 | 0.0196 | 0.0289 | 0.0430 | 0.0571 | 31% |
| Cs–Cl | 3.564 | 2 | 0.0052 | 0.0113 | 0.0208 | 0.0306 | 0.0456 | 0.0606 | 30% |
| Cs–Cl | 3.566 | 4 | 0.0056 | 0.0102 | 0.0183 | 0.0269 | 0.0400 | 0.0532 | 36% |
| Cs–Cl | 3.578 | 4 | 0.0068 | 0.0138 | 0.0255 | 0.0377 | 0.0562 | 0.0747 | 47% |
| Cs–Cl | 3.584 | 4 | 0.0054 | 0.0108 | 0.0196 | 0.0289 | 0.0429 | 0.0571 | 35% |
| Cs–Cl | 3.599 | 4 | 0.0059 | 0.0113 | 0.0206 | 0.0304 | 0.0452 | 0.0600 | 37% |
| Cs–Cl | 3.617 | 4 | 0.0064 | 0.0128 | 0.0236 | 0.0349 | 0.0519 | 0.0690 | 34% |
| Cs–Cl | 3.620 | 4 | 0.0063 | 0.0122 | 0.0225 | 0.0331 | 0.0493 | 0.0655 | 35% |
| Cs–Cl | 3.620 | 4 | 0.0063 | 0.0123 | 0.0226 | 0.0333 | 0.0495 | 0.0658 | 32% |
| Cs–Cl | 3.621 | 4 | 0.0068 | 0.0142 | 0.0263 | 0.0389 | 0.0580 | 0.0771 | 36% |
| Cs–Cl | 3.639 | 4 | 0.0061 | 0.0123 | 0.0226 | 0.0333 | 0.0496 | 0.0660 | 30% |
| Cs–Cl | 3.649 | 2 | 0.0068 | 0.0137 | 0.0254 | 0.0375 | 0.0558 | 0.0742 | 28% |
| Cs–Cl | 3.656 | 4 | 0.0071 | 0.0145 | 0.0269 | 0.0398 | 0.0593 | 0.0789 | 27% |
| Cs–Cl | 3.658 | 4 | 0.0059 | 0.0120 | 0.0220 | 0.0324 | 0.0482 | 0.0640 | 29% |
| Cs–Cl | 3.706 | 2 | 0.0074 | 0.0183 | 0.0345 | 0.0512 | 0.0764 | 0.1017 | 26% |
| Cs–Cl | 3.774 | 4 | 0.0099 | 0.0251 | 0.0482 | 0.0717 | 0.1071 | 0.1427 | 11% |
| Cs–Cl | 4.007 | 4 | 0.0087 | 0.0224 | 0.0428 | 0.0636 | 0.0950 | 0.1265 | 0% |
| Cs–Cl | 4.451 | 4 | 0.0096 | 0.0262 | 0.0504 | 0.0750 | 0.1122 | 0.1494 | 1% |
| Cs–Cl | 4.540 | 4 | 0.0078 | 0.0221 | 0.0423 | 0.0629 | 0.0939 | 0.1250 | 2% |
| Cs–Sr | 4.026 | 2 | 0.0035 | 0.0070 | 0.0129 | 0.0190 | 0.0283 | 0.0377 | 41% |

Where a shell is narrow, a measurement sees its thermal σ² and the static variance of its lengths added together. By kind, and split at any gap of over 0.2 Å, these are:

| Pair | Contacts in the primitive cell | Mean length (Å) | Static variance (Å²) | Thermal σ² at 20 K (Å²) | At 300 K | Range of lengths (Å) | Range of σ² at 300 K |
| --- | --- | --- | --- | --- | --- | --- | --- |
| Sr–Cl | 30 | 2.956 | 0.0174 | 0.0042 | 0.0142 | 2.827 to 3.307 | 0.0078 to 0.0408 |
| Rh–Cl | 24 | 2.346 | 0.0002 | 0.0021 | 0.0034 | 2.328 to 2.373 | 0.0031 to 0.0039 |
| Cs–Cl from 3.41 Å | 80 | 3.583 | 0.0069 | 0.0062 | 0.0337 | 3.407 to 3.774 | 0.0190 to 0.0717 |
| Cs–Cl from 4.01 Å | 4 | 4.007 | 0.0000 | 0.0087 | 0.0636 | 4.007 to 4.007 | 0.0636 to 0.0636 |
| Cs–Cl from 4.45 Å | 8 | 4.495 | 0.0020 | 0.0087 | 0.0690 | 4.451 to 4.540 | 0.0629 to 0.0750 |
| Cs–Sr | 2 | 4.026 | 0.0000 | 0.0035 | 0.0190 | 4.026 to 4.026 | 0.0190 to 0.0190 |

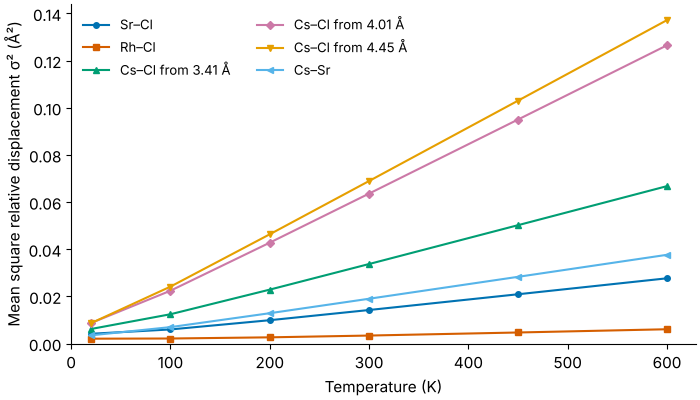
The mean σ² of each kind of near contact in F1. A stiff bond has a small value that rises slowly.

### Pair distribution

Every pair within 13.5 Å adds a Gaussian of variance σ² at its distance. With ρᵢⱼ(r) the pairs of two elements per Å and per atom, each counted from both of its atoms, ρ the atoms per Å³ and w an element's weight, G(r) = Σ wᵢ·wⱼ·ρᵢⱼ(r)/(⟨w⟩²·r) − 4πr·ρ. Here ρ = 1/29.365. For X-rays w is taken as the atomic number, and for neutrons it is the natural element's scattering length in pymatgen's table. At 300 K, in 1/Å²:

| r (Å) | X-rays | neutrons |
| --- | --- | --- |
| 1.20 | −0.51 | −0.51 |
| 1.30 | −0.56 | −0.56 |
| 1.40 | −0.60 | −0.60 |
| 1.50 | −0.64 | −0.64 |
| 1.60 | −0.68 | −0.68 |
| 1.70 | −0.73 | −0.73 |
| 1.80 | −0.77 | −0.77 |
| 1.90 | −0.81 | −0.81 |
| 2.00 | −0.86 | −0.86 |
| 2.10 | −0.90 | −0.90 |
| 2.20 | −0.79 | −0.81 |
| 2.30 | 1.28 | 0.98 |
| 2.40 | 0.86 | 0.61 |
| 2.50 | −0.95 | −0.97 |
| 2.60 | −1.09 | −1.08 |
| 2.70 | −0.90 | −0.84 |
| 2.80 | −0.34 | −0.14 |
| 2.90 | −0.17 | 0.07 |
| 3.00 | −0.54 | −0.31 |
| 3.10 | −0.64 | −0.07 |
| 3.20 | −0.20 | 1.29 |
| 3.30 | 0.54 | 2.61 |
| 3.40 | 1.13 | 2.42 |
| 3.50 | 1.56 | 1.61 |
| 3.60 | 1.70 | 1.22 |
| 3.70 | 1.09 | 0.91 |
| 3.80 | 0.15 | 0.45 |
| 3.90 | −0.45 | −0.03 |
| 4.00 | −0.68 | −0.43 |
| 4.10 | −0.64 | −0.71 |
| 4.20 | −0.29 | −0.82 |
| 4.30 | 0.19 | −0.83 |
| 4.40 | 0.32 | −0.89 |
| 4.50 | 0.06 | −0.99 |
| 4.60 | −0.15 | −0.76 |
| 4.70 | −0.15 | −0.44 |
| 4.80 | −0.22 | −0.96 |
| 4.90 | −0.16 | −1.10 |
| 5.00 | −0.04 | −0.83 |
| 5.10 | 0.01 | −0.48 |
| 5.20 | −0.10 | −0.20 |
| 5.30 | −0.33 | −0.09 |
| 5.40 | −0.56 | −0.17 |
| 5.50 | −0.67 | −0.37 |
| 5.60 | −0.64 | −0.48 |
| 5.70 | −0.41 | −0.31 |
| 5.80 | 0.04 | 0.13 |
| 5.90 | 0.58 | 0.71 |
| 6.00 | 0.94 | 1.21 |
| 6.10 | 0.95 | 1.40 |
| 6.20 | 0.65 | 1.25 |
| 6.30 | 0.27 | 0.89 |
| 6.40 | −0.01 | 0.50 |
| 6.50 | −0.27 | 0.06 |
| 6.60 | −0.56 | −0.36 |
| 6.70 | −0.73 | −0.61 |
| 6.80 | −0.72 | −0.61 |
| 6.90 | −0.50 | −0.39 |
| 7.00 | −0.10 | −0.06 |
| 7.10 | 0.34 | 0.27 |
| 7.20 | 0.66 | 0.48 |
| 7.30 | 0.70 | 0.49 |
| 7.40 | 0.49 | 0.33 |
| 7.50 | 0.17 | 0.06 |
| 7.60 | −0.09 | −0.20 |
| 7.70 | −0.19 | −0.31 |
| 7.80 | −0.11 | −0.20 |
| 7.90 | 0.07 | 0.07 |
| 8.00 | 0.24 | 0.30 |

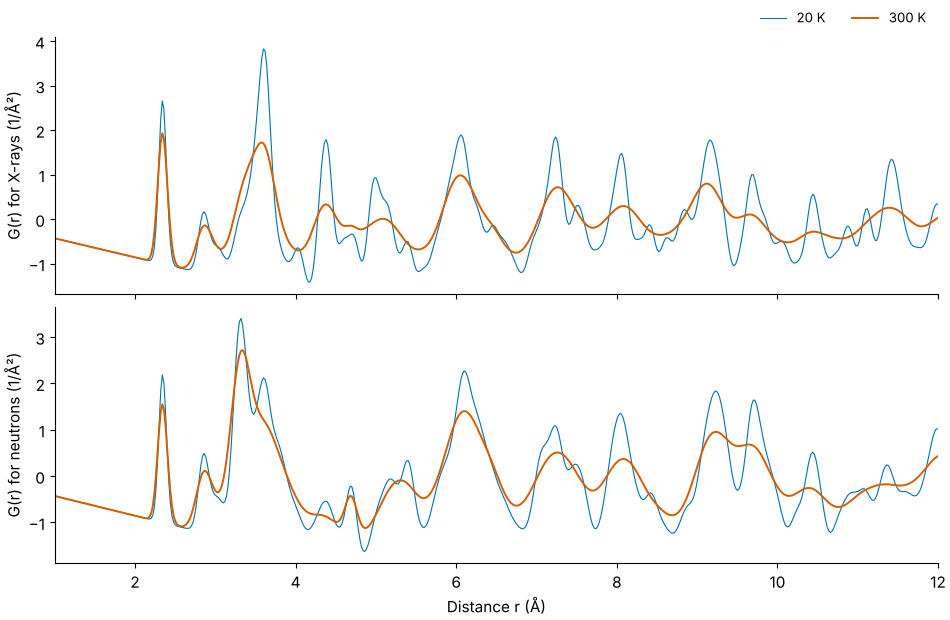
The reduced pair distribution function of F1 at 20 and 300 K, weighted for X-rays and for neutrons. The peaks' widths come from harmonic vibration alone, with no instrument's blur.

### Kinetic energies and isotopes

An atom's kinetic energy K is half of its share of every mode's energy, and its mean force constant is its mass times its mean square angular frequency. K exceeds the classical 3kT/2 by an amount that, when hot, goes as the force constant over the mass, so among one element's sites the stiffest draws the heavy isotopes most. Modes too soft to count elsewhere are given their classical energy here. For a nominal isotope one unit heavier than the element's mean mass m, whether or not it has one, ln β = (K/kT − 3/2)/(m + 1), to first order in the mass. For the first site below at 300 K that is (41.657/25.852 − 1.5)/(35.45 + 1) = 3.06×10⁻³. Between two phases at equilibrium the difference of their 1000 ln β is the vibrational part of the fractionation, per thousand. In the heaviest elements the nucleus's size matters more.

| Element | Atoms | Nearest neighbour (Å) | K at 20 K (meV) | K at 300 K | K at 600 K | Force constant (N/m) | 1000 ln β at 300 K | At 600 K |
| --- | --- | --- | --- | --- | --- | --- | --- | --- |
| Cl | 2 | 2.328 | 16.446 | 41.657 | 79.026 | 83 | 3.06 | 0.78 |
| Cl | 2 | 2.363 | 15.578 | 41.320 | 78.850 | 73 | 2.70 | 0.69 |
| Cl | 4 | 2.344 | 17.144 | 41.740 | 79.065 | 85 | 3.14 | 0.80 |
| Cl | 4 | 2.342 | 18.195 | 42.115 | 79.258 | 96 | 3.54 | 0.90 |
| Cl | 4 | 2.827 | 12.585 | 40.488 | 78.422 | 49 | 1.81 | 0.46 |
| Cl | 2 | 2.334 | 18.426 | 42.170 | 79.286 | 98 | 3.60 | 0.92 |
| Cl | 2 | 2.356 | 16.111 | 41.516 | 78.951 | 79 | 2.91 | 0.74 |
| Cl | 4 | 2.373 | 16.508 | 41.517 | 78.948 | 79 | 2.91 | 0.74 |
| Cl | 4 | 2.329 | 17.807 | 41.983 | 79.192 | 93 | 3.40 | 0.87 |
| Sr | 2 | 2.827 | 11.671 | 40.177 | 78.263 | 99 | 0.61 | 0.15 |
| Sr | 2 | 2.840 | 10.829 | 39.978 | 78.161 | 84 | 0.52 | 0.13 |
| Rh | 2 | 2.329 | 19.803 | 43.128 | 79.794 | 369 | 1.62 | 0.42 |
| Rh | 2 | 2.328 | 19.248 | 42.905 | 79.675 | 349 | 1.54 | 0.39 |
| Cs | 2 | 3.407 | 5.460 | 39.038 | 77.686 | 27 | 0.07 | 0.02 |
| Cs | 2 | 3.537 | 4.913 | 38.979 | 77.656 | 21 | 0.06 | 0.01 |
| Cs | 2 | 3.528 | 5.121 | 39.003 | 77.669 | 24 | 0.06 | 0.02 |
| Cs | 2 | 3.427 | 6.144 | 39.121 | 77.728 | 36 | 0.10 | 0.02 |

## Limits

As a test, six supercells were drawn from the harmonic phonons' own distribution of displacements, with zero-point motion. This is the rms force that the harmonic constants miss in them, as a share of the whole, at the first of 100, 300 and 600 K where it passes 40%. A large share need not shift an element's mean frequency much.

| T (K) | All atoms of F1 | Cl | Sr | Rh | Cs |
| --- | --- | --- | --- | --- | --- |
| 300 | 27% | 27% | 31% | 17% | 46% |
| 600 | 41% | 41% | 45% | 27% | 60% |

The motion is harmonic, so the peaks are symmetric. These values have no error bar of their own. In F1 41% of the rms force at 600 K isn't harmonic, so its values at that temperature and above are rough. For Cs in F1 46% of the rms force isn't harmonic at 300 K, so that element's motion is rough from there. No separate long-range electric term is added to the phonons, so the splitting of longitudinal from transverse optical modes is missing at Γ and rough near it. The list of Cs–Sr contacts stops at a gap after 4.026 Å. The next, at 4.582 Å, is still a close one, so the count doesn't give the coordination number. Neutrons are strongly absorbed by natural Rh, and that absorption is left out.
